# Growing a film: the amorphous limit and substrates: KSe5Br3N4O3, polymorph S44

The nominal charges in KSe5Br3N4O3 are K +1, Se +4, Br -1, N -3 and O -2.

Five copies of S1, of 128 atoms each, were melted in the learned potential at 1200 K, which is superheated and no melting point, and held there for 8 ps. Each liquid was relaxed as it stood, and also cooled from 900 to 240 K at 20.6 K/ps and then relaxed.

To melt it, the crystal was expanded and heated in steps. The slowest element's mean square displacement in each step, as the median of the five, and then in each held liquid over its second half:
```
1200 K  6.65 Å²
in the liquids: 10.4 10.5 8.2 10.4 11.1 Å²
```

Energies in meV/atom at 0 K. Strongest Bragg peak (S1 has 0.53; above 0.5 not counted as a glass). Share of the nominal anions bonded to another one.
```
melt  quench   E - E(S1)  V/V(S1)  Bragg peak  paired anions
   1  at once      +25.1     1.08        0.25           0.40
   2  at once      +18.0     1.05        0.18           0.40  not fully relaxed
   3  at once      +27.1     1.08        0.20           0.42  not fully relaxed
   4  at once      +30.7     1.09        0.23           0.40
   5  at once      +20.6     1.07        0.23           0.40
   1  cooled       +13.6     1.08        0.22           0.40
   2  cooled        +9.6     1.08        0.25           0.40
   3  cooled       +11.7     1.07        0.28           0.40  not fully relaxed
   4  cooled       +13.6     1.06        0.17           0.40
   5  cooled       +11.4     1.11        0.19           0.40
at once: 5 glasses, lowest +18.0, mean +24.3, standard deviation 5.1
cooled: 5 glasses, lowest +9.6, mean +12.0, standard deviation 1.7
```

The samples are small and were cooled in picoseconds, so a real amorphous film would lie lower, and the limit is an upper bound. The standard deviation is between melts, and leaves out the error of the potential. Only lattices were compared, with nothing calculated of the interface or of reactions at it. Matches in large cells often arise by chance.

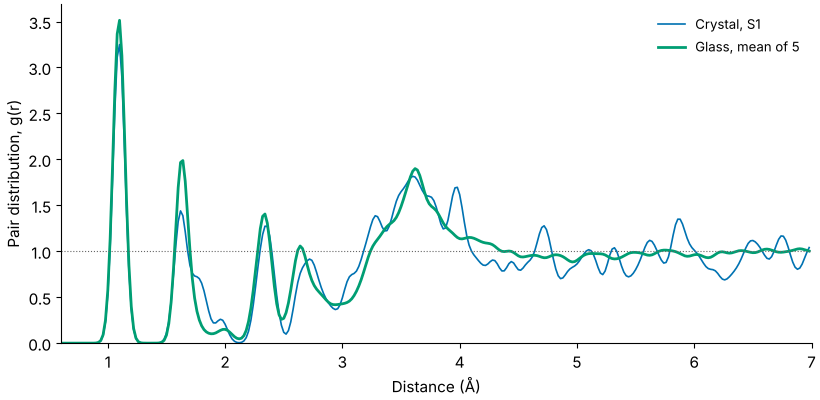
The pair distribution of all atoms in S1 and in the cooled glasses, broadened by 0.05 Å.

Each close polymorph's matches follow. Planes are indexed in the conventional cell on the first line, and a positive strain stretches the film.

```
S44: P1, a b c 6.642 10.200 13.234, angles 74.5 82.5 71.9, from DFT
substrate  face        film plane  cells, film:substrate  area (Å²)  film's strains (%)
GaP        (1 1 1)     (0 0 1)                       1:5       64.1  +0.73 -1.28
Si         (1 1 1)     (0 0 1)                       1:5       63.9  +0.64 -1.37
CaF2       (1 1 1)     (0 0 1)                       1:5       63.4  +0.24 -1.76
KBr        (0 0 1)     (0 0 1)                       1:3       64.1  +1.34 -1.81
CdTe       (0 0 1)     (0 0 1)                       1:3       63.8  +1.13 -2.01
MgF2       (0 0 1)     (0 0 1)                       1:3       63.3  +0.74 -2.38
substrates that match: 8 of 29, the first 6 shown
```

```
F1: P1, a b c 7.569 10.623 11.354, angles 100.9 99.3 110.3, from DFT, at this ordering's positions with shared sites taken as one
substrate  face        film plane  cells, film:substrate  area (Å²)  film's strains (%)
Cu         (1 1 1)     (0 1 -1)                     1:18       98.8  +2.77 -1.34
substrates that match: 1 of 29
```

```
S68: P1, a b c 6.649 10.208 13.407, angles 73.0 81.3 71.3, from DFT
substrate  face        film plane  cells, film:substrate  area (Å²)  film's strains (%)
GaP        (1 1 1)     (0 0 1)                       1:5       64.1  +0.26 -0.63
Si         (1 1 1)     (0 0 1)                       1:5       63.9  +0.18 -0.72
CaF2       (1 1 1)     (0 0 1)                       1:5       63.4  -0.22 -1.11
KBr        (0 0 1)     (0 0 1)                       1:3       64.1  +1.43 -1.71
CdTe       (0 0 1)     (0 0 1)                       1:3       63.8  +1.22 -1.91
MgF2       (0 0 1)     (0 0 1)                       1:3       63.3  +0.84 -2.29
substrates that match: 8 of 29, the first 6 shown
```

```
S4: P1, a b c 7.885 9.608 10.812, angles 83.2 88.9 83.2, from DFT
substrate  face        film plane  cells, film:substrate  area (Å²)  film's strains (%)
SrTiO3     (1 1 0)     (0 1 0)                       1:4       85.9  +2.25 -1.42
MgO        (1 1 1)     (0 1 0)                      1:11       83.5  +0.64 -2.68
GaP        (1 1 0)     (0 1 0)                       1:4       83.7  +0.91 -2.71
Si         (1 1 0)     (0 1 0)                       1:4       83.5  +0.82 -2.80
substrates that match: 4 of 29
```

```
S2: P1, a b c 10.006 13.647 13.976, angles 118.5 96.7 96.4, from DFT
substrates that match: 0 of 29
```

```
S1: P1, a b c 7.727 9.918 11.108, angles 79.5 71.2 85.0, from DFT
substrate  face        film plane  cells, film:substrate  area (Å²)  film's strains (%)
Cu         (1 1 1)     (0 1 1)                      1:18       98.8  -0.72 -2.42
GaP        (0 0 1)     (0 1 -1)                      1:8      118.3  +1.07 -2.63
Si         (0 0 1)     (0 1 -1)                      1:8      118.1  +0.99 -2.71
substrates that match: 3 of 29
```

```
S3: P1, a b c 7.012 10.833 11.574, angles 72.6 81.4 80.6, from DFT
substrates that match: 0 of 29
```

```
S5: P1, a b c 7.141 11.049 11.393, angles 70.7 76.4 73.1, from DFT
substrate  face        film plane  cells, film:substrate  area (Å²)  film's strains (%)
InP        (1 1 1)     (0 0 1)                       1:5       75.0  +1.82 -2.38
MgF2       (1 1 0)     (1 0 0)                       1:6      118.1  +1.41 -1.93
substrates that match: 2 of 29
```

```
S46: P1, a b c 11.325 11.738 13.251, angles 78.5 78.5 77.1, from DFT
substrates that match: 0 of 29
```

```
S6: P1, a b c 7.754 10.758 20.364, angles 77.3 82.1 73.2, from DFT
substrates that match: 0 of 29
```

```
S7: P1, a b c 7.876 11.049 19.638, angles 81.5 85.5 71.7, from DFT
substrates that match: 0 of 29
```

Those substrates' conventional cells, in Å, as relaxed in r²SCAN+rVV10:
```
GaP      F-43m     5.439 5.439 5.439
Si       Fd-3m     5.434 5.434 5.434
CaF2     Fm-3m     5.413 5.413 5.413
KBr      Fm-3m     6.537 6.537 6.537
CdTe     F-43m     6.523 6.523 6.523
MgF2     P4_2/mnm  4.595 4.595 3.030
Cu       Fm-3m     3.561 3.561 3.561
SrTiO3   Pm-3m     3.897 3.897 3.897
MgO      Fm-3m     4.187 4.187 4.187
InP      F-43m     5.887 5.887 5.887
```
